# Adsorption of small molecules: NaCuAgAuO2, polymorph F1

The nominal charges in NaCuAgAuO2 are Na +1, Cu +1, Ag +1, Au +1 and O -2.

## Set-up

The slabs are cut from F1-1, the ordering of polymorph F1 that stands for the most weight at 300 K, 85%. Its indices are those of the surface energies.

The adsorption energy is E = E_both − E_slab − E_molecule, which is negative where the molecule binds. It bears on how the crystal takes to air, and on its use as a sensor or a catalyst.

The face is (001), on its best cut. It is in a slab of 144 atoms whose surface cell is 8.44 by 11.99 Å at 90.0°, with one molecule in it. The sites are searched in PET-MAD, an open machine-learned potential trained on r²SCAN, with the D3 dispersion correction added. In each try the molecule is turned at random, lowered at a random place until it touches, and relaxed together with 30 of the slab's atoms. Those over 4 Å under the top are held. So are the magnetic atoms and their nearest neighbours, out to 1.15 times each one's shortest distance, where PET-OMat had relaxed them, since PET-MAD has no spin. Any binding to them is therefore unsure, in either direction. Water is also started split, as OH and H. A molecule counts as split if its own bonds have changed. After each try the molecule is taken away and the face relaxed again. If that lies over 0.05 eV under the clean face, the molecule has also set off a change of the face, and E_slab is the changed face's energy. A try doesn't count if it gains over 6 eV, if it only swaps an H with the slab, or if the molecule or a piece of it ends over 4.5 Å from the slab.

## The search

PET-MAD returned −699.4359 eV for the clean slab, and the following for the molecules alone.

| Molecule | Energy (eV) | Bonds (Å) |
| --- | --- | --- |
| H₂O | −15.3019 | O–H 0.96, O–H 0.96 |
| CO₂ | −24.7570 | C–O 1.16, C–O 1.16 |
| CO | −16.0395 | O–C 1.13 |
| NH₃ | −20.7768 | N–H 1.01, N–H 1.01, N–H 1.01 |

### H₂O

The contacts are the shortest distance from each of the molecule's elements to the slab, and name the molecule's atom first. The height is its mean above the face's outermost atom.

| Started | Ended | Energy (eV) | E_slab (eV) | Adsorption energy (eV) | Its bonds (Å) | Closest contacts (Å) | Height (Å) | Face's largest move (Å) | Counts |
| --- | --- | --- | --- | --- | --- | --- | --- | --- | --- |
| split | whole | −715.3356 | −699.4359 | −0.598 | O–H 0.96, O–H 1.00 | H–O 1.68, O–Na 2.42 | 1.96 | 0.61 | yes |
| split | whole | −715.3272 | −699.4359 | −0.589 | O–H 0.96, O–H 0.99 | H–O 1.70, O–Na 2.41 | 1.79 | 0.77 | yes |
| whole | whole | −715.3003 | −699.4359 | −0.562 | O–H 0.96, O–H 0.99 | H–O 1.78, O–Na 2.45 | 1.92 | 0.57 | yes |
| whole | whole | −715.2997 | −699.4359 | −0.562 | O–H 0.96, O–H 0.99 | H–O 1.76, O–Na 2.44 | 1.93 | 0.56 | yes |
| whole | whole | −715.2991 | −699.4359 | −0.561 | O–H 0.96, O–H 0.99 | H–O 1.77, O–Na 2.43 | 1.87 | 0.64 | yes |
| whole | whole | −715.2987 | −699.4359 | −0.561 | O–H 0.96, O–H 0.99 | H–O 1.75, O–Na 2.44 | 1.87 | 0.59 | yes |
| split | whole | −715.2974 | −699.4359 | −0.560 | O–H 0.96, O–H 0.99 | H–O 1.77, O–Na 2.42 | 1.83 | 0.65 | yes |
| whole | whole | −715.2315 | −699.4359 | −0.494 | O–H 0.96, O–H 0.98 | H–O 1.80, O–Na 2.38 | 2.13 | 0.43 | yes |
| whole | whole | −715.2269 | −699.4359 | −0.489 | O–H 0.96, O–H 0.96 | O–Na 2.47, H–O 2.77 | 2.31 | 0.46 | yes |
| split | whole | −715.2132 | −699.4359 | −0.475 | O–H 0.96, O–H 0.97 | H–O 2.30, O–Na 2.41 | 1.31 | 0.93 | yes |
| split | whole | −715.2070 | −699.4359 | −0.469 | O–H 0.96, O–H 0.96 | O–Na 2.47, H–Na 2.68 | 1.58 | 0.82 | yes |
| whole | whole | −715.1432 | −699.4359 | −0.405 | O–H 0.96, O–H 0.96 | O–Na 2.36, H–O 2.44 | 2.22 | 0.34 | yes |
| split | split | −714.1630 | −699.4359 | 0.575 | O–H 0.96 | H–O 1.00, O–Cu 1.85 | 1.30 | 0.85 | yes |
| split | split | −713.4107 | −699.4359 | 1.327 | O–H 0.96 | H–O 0.97, O–Cu 2.14 | 1.14 | 1.15 | yes |

### CO₂

| Started | Ended | Energy (eV) | E_slab (eV) | Adsorption energy (eV) | Its bonds (Å) | Closest contacts (Å) | Height (Å) | Face's largest move (Å) | Counts |
| --- | --- | --- | --- | --- | --- | --- | --- | --- | --- |
| whole | whole | −724.6408 | −699.4359 | −0.448 | C–O 1.16, C–O 1.16 | O–Na 2.66, C–Na 3.02 | 2.03 | 0.57 | yes |
| whole | whole | −724.6382 | −699.4359 | −0.445 | C–O 1.16, C–O 1.17 | O–Na 2.47, C–O 3.10 | 2.72 | 0.30 | yes |
| whole | whole | −724.6241 | −699.4359 | −0.431 | C–O 1.16, C–O 1.17 | O–Na 2.48, C–O 3.14 | 2.55 | 0.56 | yes |
| whole | whole | −724.6238 | −699.4359 | −0.431 | C–O 1.16, C–O 1.17 | O–Na 2.50, C–O 3.10 | 2.46 | 0.56 | yes |
| whole | whole | −724.6077 | −699.4359 | −0.415 | C–O 1.16, C–O 1.16 | O–Na 2.51, C–Na 3.17 | 2.72 | 0.28 | yes |
| whole | whole | −724.6059 | −699.4359 | −0.413 | C–O 1.16, C–O 1.17 | O–Na 2.47, C–Na 3.22 | 2.71 | 0.35 | yes |
| whole | whole | −724.6006 | −699.4359 | −0.408 | C–O 1.16, C–O 1.16 | O–Na 2.45, C–O 3.18 | 2.56 | 0.49 | yes |

### CO

| Started | Ended | Energy (eV) | E_slab (eV) | Adsorption energy (eV) | Its bonds (Å) | Closest contacts (Å) | Height (Å) | Face's largest move (Å) | Counts |
| --- | --- | --- | --- | --- | --- | --- | --- | --- | --- |
| whole | whole | −715.7077 | −699.4359 | −0.232 | O–C 1.13 | C–Na 2.76, O–Na 3.48 | 2.55 | 0.46 | yes |
| whole | whole | −715.7070 | −699.4359 | −0.232 | O–C 1.13 | C–Na 2.81, O–O 3.51 | 2.63 | 0.42 | yes |
| whole | whole | −715.6942 | −699.4359 | −0.219 | O–C 1.13 | C–Na 2.73, O–Na 3.77 | 2.92 | 0.36 | yes |
| whole | whole | −715.6815 | −699.4359 | −0.206 | O–C 1.13 | C–Na 2.76, O–Na 3.87 | 3.19 | 0.15 | yes |
| whole | whole | −715.6436 | −699.4359 | −0.168 | O–C 1.13 | O–Na 2.83, C–O 3.27 | 2.79 | 0.06 | yes |
| whole | whole | −715.6264 | −699.4359 | −0.151 | O–C 1.13 | C–Cu 3.14, O–Cu 3.48 | 3.11 | 0.08 | yes |
| whole | whole | −715.6257 | −699.4359 | −0.150 | O–C 1.13 | C–Cu 3.28, O–O 3.53 | 3.13 | 0.16 | yes |

### NH₃

| Started | Ended | Energy (eV) | E_slab (eV) | Adsorption energy (eV) | Its bonds (Å) | Closest contacts (Å) | Height (Å) | Face's largest move (Å) | Counts |
| --- | --- | --- | --- | --- | --- | --- | --- | --- | --- |
| whole | whole | −720.6785 | −699.4359 | −0.466 | N–H 1.01, N–H 1.01, N–H 1.01 | N–Na 2.44, H–O 2.76 | 2.37 | 0.74 | yes |
| whole | whole | −720.6710 | −699.4359 | −0.458 | N–H 1.01, N–H 1.01, N–H 1.01 | N–Na 2.45, H–O 2.67 | 2.43 | 0.72 | yes |
| whole | whole | −720.6691 | −699.4359 | −0.456 | N–H 1.01, N–H 1.01, N–H 1.01 | N–Na 2.42, H–O 2.61 | 2.40 | 0.65 | yes |
| whole | whole | −720.6636 | −699.4359 | −0.451 | N–H 1.01, N–H 1.01, N–H 1.01 | N–Na 2.44, H–O 2.74 | 2.29 | 0.71 | yes |
| whole | whole | −720.6636 | −699.4359 | −0.451 | N–H 1.01, N–H 1.01, N–H 1.01 | N–Na 2.45, H–O 2.65 | 2.28 | 0.73 | yes |
| whole | whole | −720.6345 | −699.4359 | −0.422 | N–H 1.01, N–H 1.01, N–H 1.01 | N–Na 2.42, H–Na 2.69 | 2.64 | 0.55 | yes |
| whole | whole | −720.3434 | −699.4359 | −0.131 | N–H 1.01, N–H 1.01, N–H 1.01 | H–Na 2.58, N–Na 2.75 | 2.42 | 0.33 | yes |

For the most strongly bound try, H₂O, E = −715.3356 − (−699.4359) − (−15.3019) = −0.598 eV. The whole search took 11 minutes on a machine with 60 CPU cores.

## Result

| Molecule | PET-MAD (eV) | Closest contacts (Å) |
| --- | --- | --- |
| H₂O | −0.60 | H–O 1.68, O–Na 2.42 |
| NH₃ | −0.47 | N–Na 2.44, H–O 2.76 |
| CO₂ | −0.45 | O–Na 2.66, C–Na 3.02 |
| CO | −0.23 | C–Na 2.76, O–Na 3.48 |
| H₂O, split | 0.57 | H–O 1.00, O–Cu 1.85 |

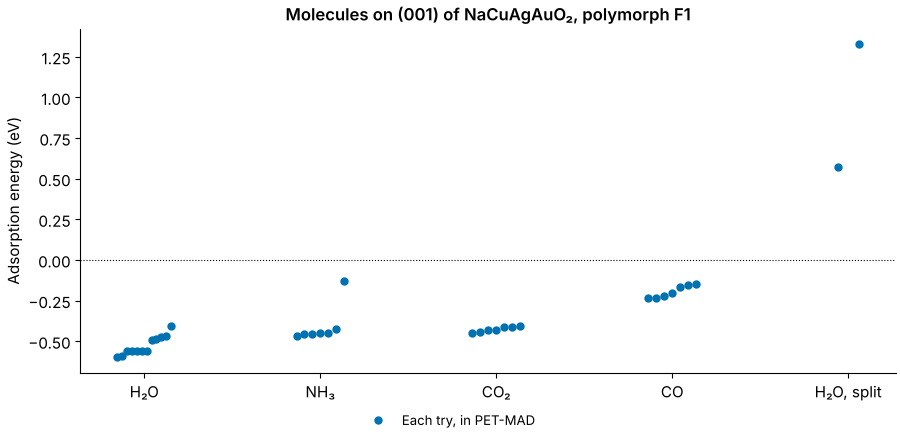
The adsorption energy at the end of each try that counts. Below zero the molecule is bound.

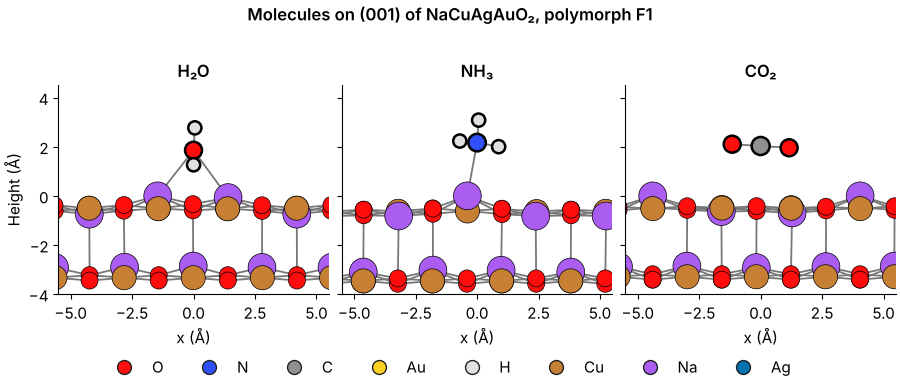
The geometries of the most strongly bound molecules in PET-MAD, seen along y, with a slice of the slab 7.2 Å deep. The molecule's atoms have heavy outlines and are drawn in front, and heights are from the face's outermost atom, which can lie outside the slice.

## Limits

These are static energies at 0 K for one molecule in each cell, with no zero-point energy or entropy. No barrier to splitting was calculated, and a search from random starts can miss the lowest site. Molecules with a spin, such as O₂, were left out, as PET-MAD has none. CO₂ was only started straight, and its lowest try stayed nearly so. Bent and bonded to the face, it might bind far more strongly. Spin–orbit coupling is left out, though it is strong in Au. No try has a value in DFT, so these have no error bar.

## Warnings and later runs

These are from the report's output for this calculation, and apply here too.

PET-MAD usually overbinds CO₂. On other faces, DFT bound it more weakly in 95% of 257 checks, by a median of 0.15 eV, or 28%.
